# Absorption with the atoms in motion: Cs5K5Rb6Tl5Au6Cl18F9, polymorph F1

The nominal charges in Cs5K5Rb6Tl5Au6Cl18F9 are Cs +1, K +1, Rb +1, Tl +1, Au +1, Cl -1 and F -1.

## Absorption with the atoms in motion, of Cs5K5Rb6Tl5Au6Cl18F9 in polymorph F1

Structure: F1-176 (P1), 54 atoms, which stands for 93% of the polymorph's weight at 300 K; these results are for that ordering alone

Displacing a supercell's atoms lets light drive transitions that the static crystal forbids, by momentum or by symmetry, and it shifts and smears the allowed ones. So the independent-particle spectrum of the main supercell of 54 atoms, from the calculation of the gap against temperature, is compared at rest and as displaced for 300 K. Each is VASP's, in r²SCAN+rVV10 at the held density, on a 2×2×2 mesh of 4 distinct wave vectors, with Gaussians of 0.1 eV. It is used up to 7.34 eV, within which the empty bands cover every transition. The density comes from one wave vector and the mesh need not have the crystal's symmetry, so directions that should be alike can differ a little.

### At rest

The least gap on the mesh is 3.3959 eV. VASP printed these diagonal components:

```
  frequency dependent IMAGINARY DIELECTRIC FUNCTION (independent particle, no local field effects) density-density
     E(ev)      X         Y         Z
    2.500000    0.000000    0.000000    0.000000
    2.600000    0.000000    0.000000    0.000000
    2.700000    0.000000    0.000000    0.000000
    2.800000    0.000000    0.000000    0.000000
    2.900000    0.000000    0.000000    0.000000
    3.000000    0.000000    0.000000    0.000000
    3.100000    0.000029    0.000000    0.000004
    3.200000    0.007200    0.000048    0.000917
    3.300000    0.253416    0.002128    0.033488
    3.400000    1.350422    0.023433    0.194794
    3.500000    1.416121    0.131165    0.279144
    3.600000    0.613211    0.403478    0.337836
    3.700000    0.530680    0.425463    0.362300
    3.800000    0.509583    0.269170    0.266351
    3.900000    0.549998    0.353698    0.407965
    4.000000    0.784850    0.609984    0.499257
    4.100000    1.146673    0.957035    0.855669
    4.200000    1.153439    1.077310    1.164322
    4.300000    0.833966    1.011772    0.903704
    4.400000    0.719635    0.897612    0.820049
    4.500000    1.173180    1.126349    1.149786
    4.600000    1.722646    1.517134    1.302308
    4.700000    1.900053    1.845578    1.273475
    4.800000    1.678166    2.270093    1.224936
    4.900000    1.493871    2.134213    1.214172
    5.000000    1.491951    2.023301    1.357692
    5.100000    1.522493    2.326581    1.608752
    5.200000    1.677774    2.729033    1.575819
    5.300000    2.084492    2.816115    1.639676
    5.400000    2.244821    2.821873    1.756977
    5.500000    2.194131    2.671069    2.025516
    5.600000    2.038445    2.635771    2.407106
    5.700000    1.860464    2.417737    2.732289
    5.800000    2.131783    2.438407    2.643672
    5.900000    2.436140    2.467626    2.316080
    6.000000    2.758987    2.567410    2.378188
    6.100000    2.804891    2.694122    2.618257
    6.200000    2.879953    2.866231    2.876582
    6.300000    3.222213    2.943309    3.308128
    6.400000    3.438581    2.909782    3.767690
    6.500000    3.154186    2.819552    3.556646
    6.600000    2.844124    2.463663    3.031578
    6.700000    3.231901    2.557708    3.206390
    6.800000    3.060256    3.634221    3.233521
    6.900000    3.282720    4.873574    3.484118
    7.000000    3.433106    3.587364    4.139099
    7.100000    2.993917    2.764204    4.306720
    7.200000    2.751643    2.088664    3.638266
    7.300000    2.735128    1.753008    3.774711
```

### At 300 K, pattern 1, forward

The least gap on the mesh is 3.3236 eV. VASP printed these diagonal components:

```
  frequency dependent IMAGINARY DIELECTRIC FUNCTION (independent particle, no local field effects) density-density
     E(ev)      X         Y         Z
    2.500000    0.000000    0.000000    0.000000
    2.600000    0.000000    0.000000    0.000000
    2.700000    0.000000    0.000000    0.000000
    2.800000    0.000000    0.000000    0.000000
    2.900000    0.000000    0.000000    0.000000
    3.000000    0.000007    0.000000    0.000001
    3.100000    0.002287    0.000137    0.000267
    3.200000    0.107017    0.005693    0.011530
    3.300000    0.778346    0.041701    0.077848
    3.400000    1.073239    0.138980    0.118705
    3.500000    0.860833    0.301024    0.168060
    3.600000    0.960499    0.291835    0.238897
    3.700000    0.692861    0.258283    0.392624
    3.800000    0.505336    0.284387    0.535949
    3.900000    0.565280    0.352233    0.542420
    4.000000    0.665895    0.569307    0.578290
    4.100000    0.938342    0.878969    0.829805
    4.200000    1.307926    1.080955    1.117150
    4.300000    1.649481    1.456888    1.240082
    4.400000    1.801698    1.351129    1.309589
    4.500000    1.648441    1.246581    1.144061
    4.600000    1.547600    1.487634    1.033514
    4.700000    1.562504    2.027697    1.202388
    4.800000    1.654142    2.239989    1.527040
    4.900000    1.759535    2.145879    1.561303
    5.000000    2.049273    2.174859    1.494154
    5.100000    2.107014    2.196564    1.357001
    5.200000    1.822212    2.295200    1.382889
    5.300000    1.603836    2.256284    1.472082
    5.400000    1.803521    2.353917    1.609615
    5.500000    2.077455    2.337474    2.090879
    5.600000    2.253513    2.223866    2.441286
    5.700000    2.227255    2.623348    2.376027
    5.800000    2.147462    2.812356    2.157793
    5.900000    2.162446    2.416629    2.359221
    6.000000    2.228616    2.491945    2.804784
    6.100000    2.424590    2.942250    3.129076
    6.200000    2.772833    3.756670    3.342785
    6.300000    3.168378    4.959292    3.364147
    6.400000    3.352551    4.605974    3.439055
    6.500000    3.202546    3.666872    3.614690
    6.600000    3.133899    3.146331    3.669320
    6.700000    2.934834    2.645683    3.676538
    6.800000    2.907120    2.683266    3.785675
    6.900000    2.887468    2.500023    3.986460
    7.000000    2.835358    2.504449    3.757556
    7.100000    2.918889    2.382239    3.942309
    7.200000    2.800556    2.315178    3.715482
    7.300000    2.567820    2.101368    2.997685
```

### At 300 K, pattern 1, reversed

The least gap on the mesh is 3.0890 eV. VASP printed these diagonal components:

```
  frequency dependent IMAGINARY DIELECTRIC FUNCTION (independent particle, no local field effects) density-density
     E(ev)      X         Y         Z
    2.500000    0.000000    0.000000    0.000000
    2.600000    0.000000    0.000000    0.000000
    2.700000    0.000000    0.000000    0.000000
    2.800000    0.000007    0.000002    0.000004
    2.900000    0.001531    0.000340    0.000853
    3.000000    0.049318    0.010279    0.027956
    3.100000    0.335446    0.055249    0.221011
    3.200000    0.890279    0.139431    0.595206
    3.300000    1.176199    0.324694    0.625107
    3.400000    0.737848    0.379319    0.358102
    3.500000    0.576401    0.337024    0.280650
    3.600000    0.345121    0.205723    0.247606
    3.700000    0.253670    0.234707    0.265156
    3.800000    0.345009    0.354390    0.275501
    3.900000    0.609472    0.681484    0.506109
    4.000000    0.814468    0.952361    0.754654
    4.100000    0.762660    0.928203    0.718147
    4.200000    0.682489    0.883333    0.672206
    4.300000    0.754911    1.290865    0.769428
    4.400000    0.956097    1.877486    1.137018
    4.500000    1.096139    1.723297    1.125848
    4.600000    1.143333    1.719738    0.859336
    4.700000    1.140519    1.664757    0.861069
    4.800000    1.212763    1.650866    1.283798
    4.900000    1.450272    1.936487    1.415915
    5.000000    1.767287    2.468794    1.330179
    5.100000    2.074266    3.162493    1.371971
    5.200000    2.216538    3.190618    1.646082
    5.300000    2.001856    2.674010    1.833192
    5.400000    2.007843    2.534784    2.014629
    5.500000    2.060579    2.683148    2.194796
    5.600000    2.161895    2.762830    2.511886
    5.700000    2.394935    2.327402    2.600151
    5.800000    2.727841    2.312547    2.551594
    5.900000    3.141996    2.445399    2.539350
    6.000000    3.626708    2.422325    3.011445
    6.100000    3.915195    2.441140    3.472774
    6.200000    3.777531    2.498222    3.425948
    6.300000    3.383611    2.525001    3.433952
    6.400000    2.877641    2.600409    3.497362
    6.500000    2.467307    2.502821    2.724077
    6.600000    2.148456    2.218589    2.317393
    6.700000    2.240571    2.210659    2.362819
    6.800000    2.933240    2.676450    3.213080
    6.900000    3.441927    3.083759    3.943186
    7.000000    3.451537    3.300728    4.404389
    7.100000    2.988647    3.046543    4.535754
    7.200000    2.663211    2.665055    3.710914
    7.300000    2.583517    2.376569    3.493105
```

### At 300 K, pattern 2, forward

The least gap on the mesh is 3.0173 eV. VASP printed these diagonal components:

```
  frequency dependent IMAGINARY DIELECTRIC FUNCTION (independent particle, no local field effects) density-density
     E(ev)      X         Y         Z
    2.500000    0.000000    0.000000    0.000000
    2.600000    0.000000    0.000000    0.000000
    2.700000    0.000002    0.000007    0.000007
    2.800000    0.000622    0.001844    0.001865
    2.900000    0.022801    0.069821    0.067897
    3.000000    0.121720    0.385432    0.363489
    3.100000    0.135298    0.328451    0.312861
    3.200000    0.469617    0.105994    0.149162
    3.300000    1.807640    0.086727    0.162851
    3.400000    1.866405    0.088147    0.095687
    3.500000    0.701963    0.105248    0.154634
    3.600000    1.099829    0.179042    0.427057
    3.700000    1.094092    0.298344    0.566227
    3.800000    0.671337    0.453522    0.773177
    3.900000    0.560218    0.540462    1.077577
    4.000000    0.979228    0.554317    1.169274
    4.100000    1.425960    0.667548    1.076687
    4.200000    0.985296    0.698452    0.912352
    4.300000    0.865352    0.808271    0.977261
    4.400000    1.108778    1.006990    0.906982
    4.500000    1.335255    1.309034    0.970586
    4.600000    1.203156    1.462018    1.048633
    4.700000    1.140728    1.789683    1.198713
    4.800000    1.372865    2.270284    1.309244
    4.900000    1.727014    2.239483    1.185304
    5.000000    1.890578    2.264250    1.415693
    5.100000    2.084164    2.929380    1.808474
    5.200000    2.043407    3.075041    1.910287
    5.300000    2.079092    2.567805    2.033362
    5.400000    2.421344    2.626592    2.412171
    5.500000    2.383666    2.700819    2.351985
    5.600000    2.257119    2.445185    2.165446
    5.700000    2.048612    2.492116    2.239482
    5.800000    2.022755    2.765917    2.271756
    5.900000    2.112822    2.638898    2.516541
    6.000000    2.462272    2.506168    3.094838
    6.100000    3.324486    2.709686    3.386561
    6.200000    3.317228    2.723162    3.496181
    6.300000    3.005204    3.033298    3.773877
    6.400000    3.024979    2.809704    3.647473
    6.500000    2.824656    2.359277    3.511699
    6.600000    2.764512    2.520019    3.804759
    6.700000    3.064241    3.316031    4.658151
    6.800000    3.150891    3.939446    4.667921
    6.900000    2.863825    3.289856    3.778263
    7.000000    2.839230    2.635450    2.988028
    7.100000    2.651902    2.389243    2.867285
    7.200000    2.253156    2.210946    2.984801
    7.300000    2.145412    2.076264    2.736311
```

### At 300 K, pattern 2, reversed

The least gap on the mesh is 2.9058 eV. VASP printed these diagonal components:

```
  frequency dependent IMAGINARY DIELECTRIC FUNCTION (independent particle, no local field effects) density-density
     E(ev)      X         Y         Z
    2.500000    0.000000    0.000000    0.000000
    2.600000    0.000001    0.000002    0.000002
    2.700000    0.000194    0.000391    0.000326
    2.800000    0.008274    0.012565    0.009934
    2.900000    0.054098    0.064533    0.047775
    3.000000    0.068618    0.060298    0.040167
    3.100000    0.172483    0.054206    0.025113
    3.200000    0.360425    0.084133    0.043974
    3.300000    0.358026    0.108747    0.060994
    3.400000    0.592101    0.197753    0.148153
    3.500000    0.922910    0.582086    0.319425
    3.600000    1.056695    0.975742    0.451087
    3.700000    0.618265    0.654457    0.484008
    3.800000    0.464565    0.520144    0.447887
    3.900000    0.547923    0.770297    0.444241
    4.000000    0.661821    1.256399    0.543255
    4.100000    0.625357    0.974729    0.577732
    4.200000    0.917976    1.127143    0.649649
    4.300000    0.958280    1.510103    0.840535
    4.400000    0.991752    1.536283    1.205016
    4.500000    1.232097    1.580080    1.436594
    4.600000    1.389347    1.565556    1.329217
    4.700000    1.622170    1.730158    1.353636
    4.800000    1.560195    2.140415    1.431722
    4.900000    1.486458    2.124745    1.251468
    5.000000    1.918280    1.986868    1.262237
    5.100000    2.105258    2.028536    1.297623
    5.200000    1.899666    2.443564    1.509135
    5.300000    1.943509    2.904431    1.777499
    5.400000    2.166605    2.373271    2.095702
    5.500000    2.004136    1.913987    2.534435
    5.600000    2.177379    2.124122    2.480282
    5.700000    2.295322    2.342398    2.432613
    5.800000    2.269017    2.505334    2.407760
    5.900000    2.711963    2.784429    2.803822
    6.000000    2.964857    3.019392    3.236552
    6.100000    3.868828    3.156164    3.851467
    6.200000    3.717307    2.937798    3.481384
    6.300000    2.638418    2.611780    2.701404
    6.400000    2.369528    2.819141    2.734400
    6.500000    2.557393    3.572874    3.046681
    6.600000    2.928766    5.292542    3.044879
    6.700000    2.835978    4.171971    2.954330
    6.800000    2.692123    2.545511    2.812449
    6.900000    2.792235    2.103061    2.898728
    7.000000    2.919271    2.046614    3.065879
    7.100000    2.992048    2.034851    2.701154
    7.200000    2.866872    1.948337    2.604702
    7.300000    2.617046    2.008216    2.612162
```

### The onset and the weight

VASP's data file has the same curves more finely. Averaged over the three directions, over steps of 0.02 eV, and over each pair of arrangements, they are:

```
E (eV), at rest, pattern 1, pattern 2
2.68 0.0000 0.0000 0.0001
2.70 0.0000 0.0000 0.0002
2.72 0.0000 0.0000 0.0004
2.74 0.0000 0.0000 0.0008
2.76 0.0000 0.0000 0.0017
2.78 0.0000 0.0000 0.0033
2.80 0.0000 0.0000 0.0060
2.82 0.0000 0.0000 0.0102
2.84 0.0000 0.0000 0.0165
2.86 0.0000 0.0001 0.0257
2.88 0.0000 0.0002 0.0383
2.90 0.0000 0.0005 0.0547
2.92 0.0000 0.0011 0.0753
2.94 0.0000 0.0023 0.0995
2.96 0.0000 0.0046 0.1256
2.98 0.0000 0.0085 0.1512
3.00 0.0000 0.0148 0.1728
3.02 0.0000 0.0241 0.1875
3.04 0.0000 0.0373 0.1934
3.06 0.0000 0.0546 0.1908
3.08 0.0000 0.0764 0.1822
3.10 0.0000 0.1027 0.1716
3.12 0.0000 0.1332 0.1632
3.14 0.0001 0.1678 0.1606
3.16 0.0004 0.2060 0.1658
3.18 0.0011 0.2474 0.1798
3.20 0.0028 0.2917 0.2028
3.22 0.0067 0.3381 0.2346
3.24 0.0148 0.3853 0.2751
3.26 0.0298 0.4312 0.3233
3.28 0.0560 0.4719 0.3766
3.30 0.0975 0.5031 0.4304
3.32 0.1575 0.5210 0.4780
3.34 0.2362 0.5236 0.5118
3.36 0.3297 0.5123 0.5264
3.38 0.4289 0.4916 0.5203
3.40 0.5217 0.4679 0.4976
3.42 0.5954 0.4472 0.4672
3.44 0.6409 0.4332 0.4405
3.46 0.6551 0.4259 0.4280
3.48 0.6414 0.4228 0.4360
3.50 0.6082 0.4205 0.4655
3.52 0.5661 0.4163 0.5121
3.54 0.5244 0.4091 0.5677
3.56 0.4899 0.4000 0.6225
3.58 0.4658 0.3904 0.6677
3.60 0.4520 0.3817 0.6970
3.62 0.4464 0.3743 0.7077
3.64 0.4456 0.3678 0.7005
3.66 0.4462 0.3615 0.6796
3.68 0.4449 0.3553 0.6506
3.70 0.4391 0.3497 0.6194
3.72 0.4269 0.3460 0.5914
3.74 0.4085 0.3460 0.5701
3.76 0.3861 0.3516 0.5571
3.78 0.3644 0.3642 0.5525
3.80 0.3491 0.3838 0.5555
3.82 0.3449 0.4098 0.5647
3.84 0.3540 0.4405 0.5794
3.86 0.3752 0.4738 0.5994
3.88 0.4045 0.5082 0.6252
3.90 0.4372 0.5429 0.6572
3.92 0.4701 0.5778 0.6949
3.94 0.5028 0.6135 0.7370
3.96 0.5380 0.6501 0.7808
3.98 0.5798 0.6868 0.8231
4.00 0.6321 0.7223 0.8602
4.02 0.6958 0.7547 0.8889
4.04 0.7687 0.7826 0.9065
4.06 0.8454 0.8059 0.9118
4.08 0.9196 0.8253 0.9056
4.10 0.9858 0.8427 0.8912
4.12 1.0407 0.8602 0.8742
4.14 1.0832 0.8797 0.8611
4.16 1.1131 0.9021 0.8570
4.18 1.1295 0.9280 0.8643
4.20 1.1306 0.9576 0.8822
4.22 1.1146 0.9916 0.9069
4.24 1.0812 1.0313 0.9334
4.26 1.0331 1.0781 0.9576
4.28 0.9758 1.1327 0.9773
4.30 0.9169 1.1938 0.9933
4.32 0.8639 1.2571 1.0083
4.34 0.8235 1.3161 1.0266
4.36 0.8002 1.3635 1.0518
4.38 0.7966 1.3935 1.0853
4.40 0.8137 1.4045 1.1262
4.42 0.8507 1.3990 1.1713
4.44 0.9061 1.3831 1.2159
4.46 0.9772 1.3635 1.2557
4.48 1.0601 1.3453 1.2876
4.50 1.1498 1.3310 1.3100
4.52 1.2403 1.3203 1.3233
4.54 1.3255 1.3120 1.3290
4.56 1.4004 1.3051 1.3301
4.58 1.4629 1.3001 1.3302
4.60 1.5134 1.2989 1.3334
4.62 1.5546 1.3041 1.3434
4.64 1.5895 1.3178 1.3625
4.66 1.6206 1.3408 1.3914
4.68 1.6485 1.3723 1.4289
4.70 1.6728 1.4100 1.4727
4.72 1.6927 1.4511 1.5202
4.74 1.7080 1.4922 1.5681
4.76 1.7187 1.5309 1.6131
4.78 1.7244 1.5652 1.6515
4.80 1.7239 1.5945 1.6800
4.82 1.7156 1.6194 1.6959
4.84 1.6984 1.6416 1.6990
4.86 1.6731 1.6630 1.6919
4.88 1.6433 1.6859 1.6798
4.90 1.6145 1.7118 1.6696
4.92 1.5927 1.7415 1.6679
4.94 1.5822 1.7745 1.6791
4.96 1.5849 1.8097 1.7046
4.98 1.5999 1.8455 1.7427
5.00 1.6248 1.8807 1.7900
5.02 1.6566 1.9149 1.8422
5.04 1.6933 1.9482 1.8960
5.06 1.7336 1.9811 1.9486
5.08 1.7760 2.0136 1.9978
5.10 1.8192 2.0447 2.0418
5.12 1.8610 2.0724 2.0788
5.14 1.8995 2.0936 2.1074
5.16 1.9339 2.1050 2.1272
5.18 1.9648 2.1045 2.1395
5.20 1.9943 2.0916 2.1468
5.22 2.0253 2.0686 2.1526
5.24 2.0597 2.0398 2.1605
5.26 2.0981 2.0111 2.1733
5.28 2.1392 1.9879 2.1925
5.30 2.1798 1.9743 2.2179
5.32 2.2165 1.9722 2.2478
5.34 2.2457 1.9813 2.2793
5.36 2.2650 1.9996 2.3089
5.38 2.2740 2.0247 2.3329
5.40 2.2743 2.0542 2.3487
5.42 2.2700 2.0869 2.3549
5.44 2.2664 2.1223 2.3523
5.46 2.2684 2.1602 2.3428
5.48 2.2788 2.2001 2.3294
5.50 2.2972 2.2407 2.3149
5.52 2.3199 2.2801 2.3014
5.54 2.3415 2.3164 2.2901
5.56 2.3570 2.3478 2.2816
5.58 2.3631 2.3732 2.2765
5.60 2.3600 2.3922 2.2752
5.62 2.3507 2.4052 2.2778
5.64 2.3398 2.4135 2.2839
5.66 2.3321 2.4184 2.2920
5.68 2.3309 2.4217 2.3006
5.70 2.3373 2.4249 2.3083
5.72 2.3500 2.4289 2.3150
5.74 2.3664 2.4339 2.3222
5.76 2.3828 2.4397 2.3325
5.78 2.3961 2.4458 2.3492
5.80 2.4043 2.4516 2.3743
5.82 2.4067 2.4573 2.4086
5.84 2.4048 2.4640 2.4505
5.86 2.4015 2.4736 2.4974
5.88 2.4010 2.4886 2.5462
5.90 2.4072 2.5115 2.5947
5.92 2.4233 2.5441 2.6423
5.94 2.4500 2.5872 2.6910
5.96 2.4857 2.6398 2.7441
5.98 2.5266 2.6999 2.8063
6.00 2.5680 2.7643 2.8817
6.02 2.6056 2.8297 2.9719
6.04 2.6373 2.8927 3.0754
6.06 2.6632 2.9514 3.1856
6.08 2.6852 3.0050 3.2919
6.10 2.7058 3.0539 3.3809
6.12 2.7280 3.0991 3.4393
6.14 2.7541 3.1417 3.4571
6.16 2.7863 3.1826 3.4314
6.18 2.8263 3.2224 3.3675
6.20 2.8747 3.2624 3.2784
6.22 2.9305 3.3037 3.1813
6.24 2.9903 3.3470 3.0933
6.26 3.0502 3.3917 3.0260
6.28 3.1065 3.4349 2.9833
6.30 3.1576 3.4716 2.9614
6.32 3.2048 3.4958 2.9516
6.34 3.2503 3.5019 2.9444
6.36 3.2952 3.4866 2.9336
6.38 3.3374 3.4499 2.9180
6.40 3.3710 3.3947 2.9012
6.42 3.3874 3.3261 2.8891
6.44 3.3786 3.2501 2.8878
6.46 3.3395 3.1727 2.9016
6.48 3.2700 3.0983 2.9322
6.50 3.1759 3.0302 2.9798
6.52 3.0680 2.9694 3.0435
6.54 2.9606 2.9152 3.1215
6.56 2.8692 2.8656 3.2103
6.58 2.8071 2.8184 3.3034
6.60 2.7822 2.7725 3.3916
6.62 2.7946 2.7290 3.4642
6.64 2.8363 2.6922 3.5122
6.66 2.8931 2.6679 3.5316
6.68 2.9503 2.6623 3.5249
6.70 2.9979 2.6801 3.4995
6.72 3.0355 2.7219 3.4647
6.74 3.0719 2.7850 3.4273
6.76 3.1223 2.8631 3.3895
6.78 3.2002 2.9482 3.3487
6.80 3.3111 3.0327 3.3007
6.82 3.4482 3.1101 3.2422
6.84 3.5940 3.1765 3.1735
6.86 3.7260 3.2307 3.0986
6.88 3.8240 3.2735 3.0237
6.90 3.8773 3.3067 2.9550
6.92 3.8867 3.3321 2.8962
6.94 3.8626 3.3512 2.8484
6.96 3.8192 3.3645 2.8099
6.98 3.7694 3.3724 2.7778
7.00 3.7199 3.3754 2.7491
7.02 3.6708 3.3738 2.7215
7.04 3.6164 3.3675 2.6935
7.06 3.5488 3.3550 2.6646
7.08 3.4618 3.3340 2.6352
7.10 3.3539 3.3015 2.6062
7.12 3.2303 3.2558 2.5783
7.14 3.1024 3.1970 2.5521
7.16 2.9846 3.1280 2.5274
7.18 2.8906 3.0535 2.5031
7.20 2.8282 2.9787 2.4780
7.22 2.7968 2.9078 2.4514
7.24 2.7876 2.8434 2.4240
7.26 2.7862 2.7860 2.3982
7.28 2.7781 2.7345 2.3779
7.30 2.7530 2.6868 2.3666
7.32 2.7079 2.6404 2.3663
```

Each is summed from zero, a row standing for 0.01 eV on either side, and the table gives the photon energy by which the area reaches each value. Areas are used since the mesh leaves spikes in the curve itself.

| Area under ε₂ from zero (eV) | Reached at rest by (eV) | At 300 K, pattern 1 (eV) | At 300 K, pattern 2 (eV) | Shift (meV) |
| --- | --- | --- | --- | --- |
| 0.01 | 3.341 | 3.135 | 2.976 | −286 ± 79 |
| 0.03 | 3.395 | 3.217 | 3.086 | −244 ± 66 |
| 0.1 | 3.509 | 3.368 | 3.342 | −154 ± 13 |
| 0.3 | 3.966 | 3.866 | 3.697 | −185 ± 85 |
| 1 | 4.646 | 4.557 | 4.505 | −115 ± 26 |
| 3 | 5.667 | 5.625 | 5.567 | −71 ± 29 |

The area in each window, in eV, shows how the motion changes the absorption there.

| Window (eV) | At rest | At 300 K |
| --- | --- | --- |
| 2.5 to 3.0 | 0.0000 | 0.0072 ± 0.0067 |
| 3.0 to 3.5 | 0.0944 | 0.1600 ± 0.0013 |
| 3.5 to 4.0 | 0.2256 | 0.2705 ± 0.0490 |
| 4.0 to 4.5 | 0.4723 | 0.5214 ± 0.0229 |
| 4.5 to 5.0 | 0.7938 | 0.7647 ± 0.0044 |
| 5.0 to 5.5 | 1.0231 | 1.0529 ± 0.0306 |
| 5.5 to 6.0 | 1.1934 | 1.2192 ± 0.0080 |
| 6.0 to 6.5 | 1.5042 | 1.5798 ± 0.0335 |
| 6.5 to 7.0 | 1.6391 | 1.5507 ± 0.0538 |

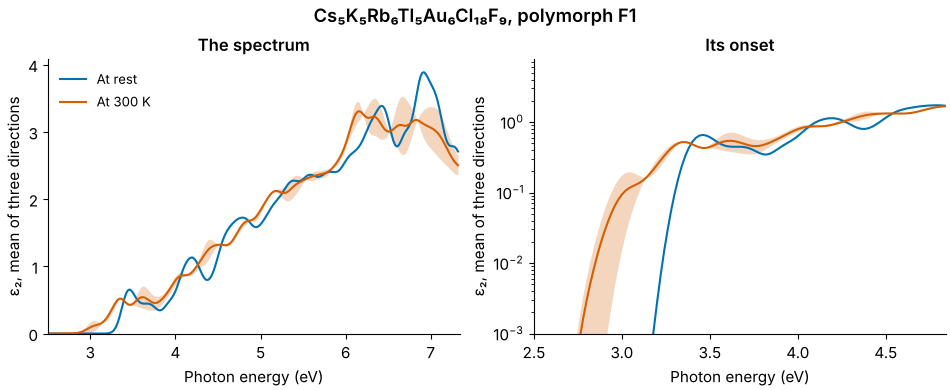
The imaginary part of the permittivity in a supercell of 54 atoms, at rest and displaced as at 300 K, on a linear and a logarithmic scale. The shading spans the two pairs of arrangements. Both curves have the same Gaussian smearing of 0.1 eV.

### Limits

The mesh's least gap at rest is 3.40 eV, against 3.35 eV at the wave vectors where the gap's shift is followed. A mesh this coarse can leave false peaks in either curve, and no finer one was tried.

The smallest areas can follow the smearing's tail and each arrangement's outermost levels, whose least gaps on the mesh are 3.32, 3.09, 3.02 and 2.91 eV. Those depend on the supercell's size, so these shifts aren't the gap's.

Electrons and holes don't interact, the gap is that of r²SCAN+rVV10, and spin–orbit coupling, thermal expansion and polar waves longer than the supercell are left out.

The bars are half the difference between two pairs of arrangements, and at least one in the last digit. They cover sampling alone, and two pairs can agree by chance.

The displacements are those of PET-MAD's harmonic phonons, and DFT's restoring work on them is 1.14 times the harmonic one.

### Wall time and hardware

VASP, r²SCAN+rVV10, self-consistent density and optical spectrum of a supercell of 54 atoms: 13 min of wall time in one run, on 60 virtual x86-64 CPUs of shared hosts, with one rank on each or on every other one
VASP, r²SCAN+rVV10, self-consistent density and optical spectrum of a supercell of 54 atoms: a median of 16.5 min of wall time each (14 to 18 over 4 runs, to the nearest minute), on 16 virtual x86-64 CPUs of shared hosts
